# Phonon polaritons: K3RbV8Ag3AuO24, polymorph F1

The nominal charges in K3RbV8Ag3AuO24 are K +1, Rb +1, V +5, Ag +1, Au +1 and O -2.

## Ordering F1-1 (C2)

It stands for 91% of the polymorph at 300 K. Its modes are its own, so what follows isn't averaged with other orderings.

The modes are from r²SCAN+rVV10, and the response to a field from r²SCAN, in our DFT code.

Light and a polar vibration of the same frequency mix into a phonon polariton. Its wave vector is k = 2πν√ε(ν), where ε(ν) is ε∞ plus each mode's S/(ν₀² − ν²). The strengths S follow from the Born charges and the modes, and are printed in the log of the infrared spectrum.

With ε∞ of 4.380, 4.151 and 4.101 along x, y and z, and without damping, these give the following. A dash marks a negative permittivity, at which no wave travels. Only the diagonal is used, which is approximate in a crystal of this low symmetry.

| cm⁻¹ | ε xx | ε yy | ε zz | k/2π along x, y, z's fields (cm⁻¹) |
| --- | --- | --- | --- | --- |
| 15.4 | 7.65 | 6.61 | 9.41 | 43 40 47 |
| 30.4 | 8.80 | 6.80 | 9.88 | 90 79 96 |
| 45.4 | 7.00 | 13.68 | 9.63 | 120 168 141 |
| 60.4 | 6.13 | 7.07 | 34.84 | 150 161 356 |
| 75.4 | 6.87 | 11.46 | 6.27 | 198 255 189 |
| 90.4 | 8.17 | 5.91 | 8.73 | 258 220 267 |
| 105.4 | -2.34 | 6.44 | -32.04 | – 267 – |
| 120.4 | 9.39 | 7.11 | 7.49 | 369 321 330 |
| 135.4 | 16.96 | 5.24 | -3.62 | 558 310 – |
| 150.4 | 5.72 | -0.67 | -0.05 | 360 – – |
| 165.4 | 0.73 | -20.29 | 6.57 | 141 – 424 |
| 180.4 | 0.82 | 20.86 | 6.38 | 164 824 456 |
| 195.4 | 2.50 | 2.85 | 5.64 | 309 330 464 |
| 210.4 | 3.88 | 5.98 | 7.03 | 415 515 558 |
| 225.4 | 4.32 | 5.19 | 8.06 | 469 514 640 |
| 240.4 | 4.00 | 5.21 | 3.94 | 481 549 477 |
| 255.4 | 1.42 | 4.32 | -113.32 | 304 531 – |
| 270.4 | 4.55 | 5.10 | 8.22 | 577 611 775 |
| 285.4 | 4.76 | 5.45 | 9.81 | 623 666 894 |
| 300.4 | 4.74 | 7.58 | 13.21 | 654 827 1092 |
| 315.4 | 4.86 | 6.01 | -8.17 | 695 773 – |
| 330.4 | 5.45 | 8.36 | 5.20 | 771 955 753 |
| 345.4 | 5.06 | 6.68 | 5.60 | 777 893 817 |
| 360.4 | 5.01 | 16.49 | 5.06 | 807 1463 811 |
| 375.4 | 5.11 | 21.25 | 6.35 | 849 1731 946 |
| 390.4 | 5.19 | 3.31 | 6.56 | 889 710 1000 |
| 405.4 | 5.27 | 4.20 | 6.95 | 930 831 1068 |
| 420.4 | 5.36 | 4.56 | 7.27 | 973 898 1134 |
| 435.4 | 5.46 | 4.78 | 7.59 | 1018 952 1199 |
| 450.4 | 5.61 | 4.94 | 7.91 | 1066 1001 1267 |
| 465.4 | 5.84 | 5.09 | 8.27 | 1124 1050 1338 |
| 480.4 | 7.57 | 5.28 | 8.84 | 1322 1103 1428 |
| 495.4 | 6.41 | 6.26 | 9.13 | 1254 1239 1497 |
| 510.4 | 36.32 | 5.13 | 13.40 | 3076 1156 1868 |
| 525.4 | 5.08 | 5.44 | 10.75 | 1184 1226 1722 |
| 540.4 | 34.87 | 8.51 | 10.24 | 3191 1576 1729 |
| 555.4 | 4.30 | 5.20 | 11.57 | 1152 1266 1889 |
| 570.4 | 4.83 | 5.45 | 11.70 | 1254 1331 1951 |
| 585.4 | 5.11 | 5.60 | 13.28 | 1323 1385 2133 |
| 600.4 | 5.33 | 5.74 | 15.23 | 1386 1439 2343 |
| 615.4 | 5.54 | 5.89 | 18.12 | 1449 1493 2620 |
| 630.4 | 5.81 | 6.05 | 23.01 | 1519 1550 3024 |
| 645.4 | 6.25 | 6.23 | 33.17 | 1613 1611 3717 |
| 660.4 | 7.49 | 6.44 | 67.71 | 1807 1676 5434 |
| 675.4 | -4.82 | 6.69 | -308.30 | – 1747 – |
| 690.4 | 4.16 | 7.01 | -40.50 | 1408 1829 – |
| 705.4 | 5.01 | 7.43 | -19.72 | 1578 1923 – |
| 720.4 | 5.50 | 8.00 | -12.04 | 1689 2037 – |
| 735.4 | 6.12 | 8.83 | -8.04 | 1820 2186 – |
| 750.4 | 22.84 | 10.29 | -5.14 | 3587 2407 – |
| 765.4 | 5.03 | 11.76 | -3.95 | 1717 2625 – |
| 780.4 | 5.76 | 19.77 | -2.73 | 1873 3470 – |
| 795.4 | 6.43 | -98.72 | -1.78 | 2017 – – |
| 810.4 | 4.42 | 2.92 | -1.26 | 1704 1385 – |
| 825.4 | 8.08 | -9.96 | -0.48 | 2346 – – |
| 840.4 | 1.98 | -4.51 | -1.02 | 1183 – – |
| 855.4 | 7.24 | 0.41 | 0.31 | 2301 550 480 |
| 870.4 | 8.61 | 2.17 | 0.75 | 2553 1283 756 |
| 885.4 | 11.03 | 3.60 | 1.20 | 2940 1679 969 |
| 900.4 | 19.60 | 5.52 | 1.99 | 3986 2116 1269 |
| 915.4 | -22.97 | 7.73 | -0.37 | – 2545 – |
| 930.4 | -0.42 | 10.02 | 1.50 | – 2945 1141 |
| 945.4 | -18.52 | -2.45 | -0.89 | – – – |
| 960.4 | 11.58 | -0.69 | 1.53 | 3268 – 1189 |
| 975.4 | -5.08 | 1.43 | 1.39 | – 1167 1149 |
| 990.4 | -0.81 | 0.33 | 1.69 | – 567 1286 |
| 1005.4 | 0.58 | 1.32 | 1.87 | 767 1155 1374 |
| 1020.4 | 1.34 | 1.76 | 2.01 | 1180 1353 1448 |
| 1035.4 | 1.82 | 2.05 | 2.14 | 1399 1483 1513 |
| 1050.4 | 2.17 | 2.27 | 2.24 | 1548 1584 1573 |
| 1065.4 | 2.43 | 2.45 | 2.34 | 1662 1667 1629 |
| 1080.4 | 2.64 | 2.59 | 2.42 | 1756 1739 1682 |
| 1095.4 | 2.81 | 2.71 | 2.50 | 1835 1804 1732 |
| 1110.4 | 2.94 | 2.82 | 2.57 | 1905 1863 1781 |
| 1125.4 | 3.06 | 2.90 | 2.64 | 1969 1918 1828 |
| 1140.4 | 3.16 | 2.98 | 2.70 | 2027 1970 1873 |
| 1155.4 | 3.24 | 3.05 | 2.75 | 2081 2019 1918 |
| 1170.4 | 3.32 | 3.11 | 2.81 | 2133 2066 1961 |
| 1185.4 | 3.39 | 3.17 | 2.86 | 2181 2111 2003 |
| 1200.4 | 3.44 | 3.22 | 2.90 | 2228 2154 2045 |
| 1215.4 | 3.50 | 3.27 | 2.95 | 2273 2197 2086 |
| 1230.4 | 3.54 | 3.31 | 2.99 | 2317 2238 2126 |
| 1245.4 | 3.59 | 3.35 | 3.02 | 2359 2278 2166 |

Where some of the whole tensor's principal values are negative and others positive the crystal is hyperbolic, and guides light on cones. These are the ranges over which the number of negative values stays the same, leaving out those narrower than 3 cm⁻¹:

| From (cm⁻¹) | To (cm⁻¹) | Signs |
| --- | --- | --- |
| 134 | 138 | one principal value negative |
| 141 | 148 | one principal value negative |
| 157 | 161 | one principal value negative |
| 161 | 165 | one principal value negative |
| 173 | 178 | one principal value negative |
| 182 | 187 | one principal value negative |
| 311 | 320 | one principal value negative |
| 511 | 514 | one principal value negative |
| 673 | 751 | one principal value negative |
| 753 | 761 | one principal value negative |
| 761 | 794 | one principal value negative |
| 794 | 808 | two negative |
| 809 | 819 | one principal value negative |
| 819 | 833 | two negative |
| 840 | 853 | two negative |
| 853 | 857 | one principal value negative |
| 912 | 915 | one principal value negative |
| 915 | 923 | one principal value negative |
| 927 | 930 | two negative |
| 932 | 936 | one principal value negative |
| 937 | 943 | one principal value negative |
| 949 | 952 | two negative |
| 952 | 982 | one principal value negative |
| 982 | 988 | two negative |
| 989 | 998 | one principal value negative |

A flat face binds a surface polariton near where ε rises through −1, and a small sphere resonates where it rises through −2. Taking each axis as if it were isotropic, and leaving out crossings that lie within 1 cm⁻¹ of a mode with strength along that axis:

| Axis | ε = −1 (cm⁻¹) | ε = −2 (cm⁻¹) |
| --- | --- | --- |
| x | 54, 146, 164, 177, 513, 543, 677, 753, 922, 930, 950, 989 | 54, 146, 163, 176, 513, 542, 676, 753, 922, 929, 950, 984 |
| y | 150, 186, 362, 380, 808, 833, 848, 930, 947, 959, 986 | 150, 185, 379, 807, 832, 845, 929, 946, 955, 985 |
| z | 117, 136, 144, 319, 806, 814, 840, 914 | 117, 136, 144, 318, 792, 913 |

With a break of under 0.5 cm⁻¹ taken as none, the widest band in which ε is under −1 is 965.1–989.1 cm⁻¹ along x, 793.8–807.7 cm⁻¹ along y and 672.9–805.9 cm⁻¹ along z. Such a band can end within 1 cm⁻¹ of a mode, and so at a crossing that the table leaves out.

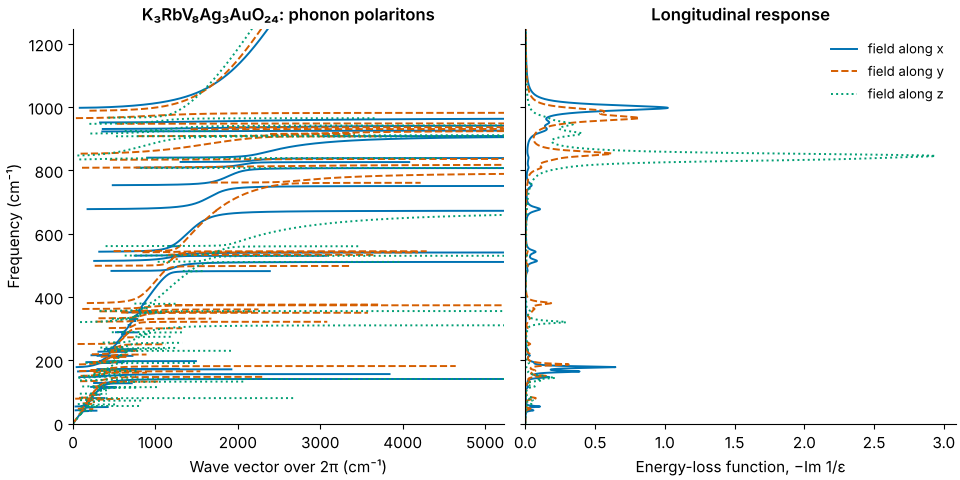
Left: the dispersion of light in ordering F1-1 (C2), without damping, for a field along each Cartesian axis. No wave travels where a curve is missing. Right: the energy-loss function with the assumed widths, which peaks at the longitudinal frequencies.

The widest ranges over which it is hyperbolic without a break, on a grid with steps of 0.21 cm⁻¹, are 673–808, 946–998 and 808–839 cm⁻¹.
